# Raman spectra of a single crystal: Ba5Mg4Br18, polymorph S1

The nominal charges in Ba5Mg4Br18 are Ba +2, Mg +2 and Br -1.

The modes are from r²SCAN+rVV10, and the response to a field from r²SCAN, in our DFT code.

A single crystal shows a mode's Raman tensor entry by entry. With the laser polarised along i and the analyser along j, a line's area goes as the square of the entry ij, summed over a degenerate mode's partners, times (ν₀ − ν)⁴ (n + 1)/ν, as in a powder. The tensors are those calculated for the Raman spectrum, in the Cartesian axes of the relaxed cell, and are printed in its log.

The largest area is that of the mode at 147 cm⁻¹ (A) in the geometry zz, where the squared entry is 0.4563 Å⁴/amu. With that as 100, at 532 nm and 300 K, the areas are:

| cm⁻¹ | Symmetry | xx | yy | zz | yz | xz | xy |
| --- | --- | --- | --- | --- | --- | --- | --- |
| 26.6 | A | 4.4 | 27.1 | 19.2 | 18.4 | 14.6 | 1.9 |
| 31.2 | A | 28.3 | 9.0 | 0.0 | 5.9 | 0.2 | 7.9 |
| 34.3 | A | 0.6 | 0.5 | 19.9 | 5.0 | 3.6 | 0.2 |
| 39.2 | A | 20.0 | 0.0 | 15.9 | 0.7 | 0.1 | 0.4 |
| 41.7 | A | 26.7 | 2.5 | 26.2 | 1.2 | 2.2 | 0.3 |
| 45.6 | A | 0.0 | 1.0 | 28.7 | 0.8 | 2.5 | 9.7 |
| 47.4 | A | 0.2 | 10.9 | 1.7 | 6.7 | 1.1 | 38.0 |
| 48.4 | A | 63.9 | 2.3 | 0.9 | 0.0 | 2.2 | 5.2 |
| 52.4 | A | 9.6 | 8.5 | 17.8 | 5.4 | 0.8 | 6.6 |
| 54.8 | A | 17.7 | 0.3 | 7.4 | 12.3 | 1.2 | 13.0 |
| 56.4 | A | 17.7 | 2.9 | 67.2 | 2.2 | 4.1 | 17.4 |
| 56.8 | A | 0.2 | 1.2 | 8.3 | 1.4 | 0.4 | 2.2 |
| 58.9 | A | 1.7 | 11.0 | 24.7 | 2.2 | 1.2 | 5.4 |
| 60.9 | A | 4.6 | 2.6 | 0.2 | 3.5 | 0.0 | 20.0 |
| 63.4 | A | 36.2 | 1.6 | 10.9 | 0.0 | 1.2 | 13.1 |
| 64.7 | A | 4.0 | 0.7 | 3.7 | 0.7 | 1.1 | 1.3 |
| 67.0 | A | 0.9 | 0.1 | 20.3 | 4.3 | 0.1 | 1.9 |
| 67.8 | A | 20.5 | 1.8 | 26.2 | 0.0 | 3.9 | 1.9 |
| 69.8 | A | 23.9 | 0.0 | 35.7 | 0.9 | 0.0 | 0.0 |
| 72.2 | A | 1.7 | 4.8 | 0.9 | 7.2 | 1.6 | 5.9 |
| 73.3 | A | 6.8 | 23.7 | 11.0 | 5.8 | 3.1 | 3.3 |
| 74.9 | A | 4.9 | 0.1 | 6.3 | 6.4 | 0.4 | 9.5 |
| 75.3 | A | 3.3 | 0.5 | 17.2 | 6.8 | 0.4 | 2.3 |
| 79.7 | A | 1.9 | 8.7 | 12.7 | 2.9 | 2.0 | 0.0 |
| 81.3 | A | 20.5 | 3.3 | 0.1 | 3.4 | 6.5 | 0.8 |
| 82.2 | A | 0.7 | 1.8 | 0.1 | 25.0 | 3.1 | 15.8 |
| 83.9 | A | 0.0 | 14.4 | 0.8 | 0.3 | 0.0 | 0.0 |
| 84.8 | A | 0.0 | 0.4 | 8.2 | 9.3 | 4.9 | 2.4 |
| 87.7 | A | 0.0 | 0.1 | 0.4 | 0.7 | 0.0 | 6.3 |
| 88.3 | A | 0.2 | 11.6 | 0.7 | 2.6 | 0.0 | 0.5 |
| 89.8 | A | 3.2 | 1.2 | 2.5 | 4.5 | 0.4 | 0.0 |
| 90.3 | A | 0.5 | 0.4 | 4.5 | 0.0 | 1.1 | 6.0 |
| 92.4 | A | 6.4 | 1.2 | 4.4 | 20.9 | 0.0 | 9.2 |
| 92.9 | A | 1.1 | 6.2 | 2.2 | 4.1 | 0.1 | 0.3 |
| 94.7 | A | 4.3 | 8.4 | 1.1 | 0.1 | 0.8 | 1.9 |
| 95.8 | A | 0.3 | 3.7 | 9.3 | 0.4 | 0.2 | 0.3 |
| 96.8 | A | 11.8 | 0.9 | 0.5 | 4.1 | 4.5 | 0.4 |
| 97.9 | A | 28.6 | 1.2 | 0.0 | 1.0 | 4.3 | 0.3 |
| 98.9 | A | 1.0 | 0.0 | 4.1 | 0.0 | 0.3 | 4.0 |
| 101.0 | A | 1.5 | 3.6 | 12.1 | 20.2 | 0.1 | 0.0 |
| 103.2 | A | 30.0 | 0.1 | 6.9 | 12.7 | 0.9 | 3.8 |
| 104.8 | A | 1.9 | 0.1 | 5.3 | 2.1 | 4.0 | 3.2 |
| 105.6 | A | 20.7 | 0.5 | 0.5 | 7.9 | 1.3 | 0.8 |
| 107.5 | A | 6.5 | 0.6 | 0.2 | 4.3 | 0.9 | 2.4 |
| 109.8 | A | 0.2 | 2.5 | 0.0 | 18.4 | 0.9 | 0.3 |
| 110.0 | A | 18.7 | 5.7 | 7.3 | 3.9 | 4.9 | 0.0 |
| 114.1 | A | 0.0 | 2.5 | 2.5 | 0.1 | 1.3 | 3.0 |
| 115.7 | A | 0.1 | 1.1 | 0.8 | 0.0 | 0.6 | 1.2 |
| 118.9 | A | 0.2 | 0.3 | 3.7 | 3.3 | 11.0 | 4.9 |
| 122.2 | A | 5.7 | 6.4 | 2.5 | 2.1 | 12.0 | 0.0 |
| 122.6 | A | 5.9 | 2.0 | 1.7 | 0.8 | 15.7 | 0.5 |
| 123.5 | A | 23.9 | 21.3 | 2.1 | 0.9 | 0.9 | 2.6 |
| 123.7 | A | 7.2 | 3.2 | 0.9 | 13.4 | 0.1 | 1.4 |
| 126.6 | A | 1.8 | 52.1 | 2.9 | 0.4 | 0.3 | 1.1 |
| 128.0 | A | 7.3 | 17.8 | 1.1 | 0.7 | 5.0 | 4.7 |
| 128.6 | A | 37.3 | 19.6 | 2.5 | 0.0 | 0.1 | 0.1 |
| 129.3 | A | 0.1 | 7.2 | 0.2 | 0.0 | 0.2 | 0.1 |
| 132.3 | A | 0.7 | 23.5 | 4.4 | 6.6 | 1.6 | 7.7 |
| 134.1 | A | 28.2 | 22.8 | 42.9 | 0.4 | 7.8 | 0.6 |
| 135.3 | A | 3.0 | 22.3 | 0.6 | 1.1 | 2.0 | 1.7 |
| 138.2 | A | 2.1 | 9.0 | 0.8 | 1.0 | 0.0 | 1.3 |
| 143.8 | A | 6.4 | 10.6 | 8.6 | 26.8 | 5.0 | 5.7 |
| 144.9 | A | 98.6 | 45.2 | 72.9 | 0.5 | 9.6 | 2.2 |
| 146.7 | A | 59.2 | 72.4 | 100.0 | 0.8 | 2.6 | 0.1 |
| 151.5 | A | 5.4 | 11.1 | 2.3 | 17.5 | 1.7 | 17.8 |
| 165.5 | A | 5.3 | 0.6 | 18.0 | 0.4 | 11.8 | 3.7 |
| 171.0 | A | 7.3 | 19.6 | 0.5 | 1.3 | 0.1 | 1.4 |
| 189.9 | A | 0.1 | 1.3 | 8.3 | 0.9 | 2.1 | 5.1 |
| 204.4 | A | 1.7 | 0.8 | 0.8 | 0.1 | 0.2 | 0.1 |
| 210.8 | A | 0.6 | 0.4 | 0.5 | 0.0 | 0.0 | 0.1 |
| 225.1 | A | 0.4 | 0.9 | 0.0 | 0.8 | 0.0 | 0.1 |
| 237.1 | A | 0.4 | 0.1 | 0.9 | 0.2 | 0.2 | 0.4 |
| 239.1 | A | 1.0 | 0.7 | 0.6 | 0.0 | 0.1 | 0.2 |
| 255.9 | A | 4.5 | 0.1 | 9.0 | 1.0 | 0.1 | 0.3 |
| 263.4 | A | 0.2 | 0.4 | 0.3 | 0.5 | 0.3 | 3.4 |
| 277.6 | A | 4.8 | 0.0 | 5.3 | 0.1 | 0.4 | 0.1 |
| 282.2 | A | 0.1 | 0.8 | 2.8 | 0.1 | 1.0 | 0.1 |
| 288.2 | A | 0.0 | 2.0 | 7.8 | 0.1 | 0.0 | 0.0 |

The polar modes' values are for transverse waves, and a geometry that makes a longitudinal or an oblique wave would shift them.

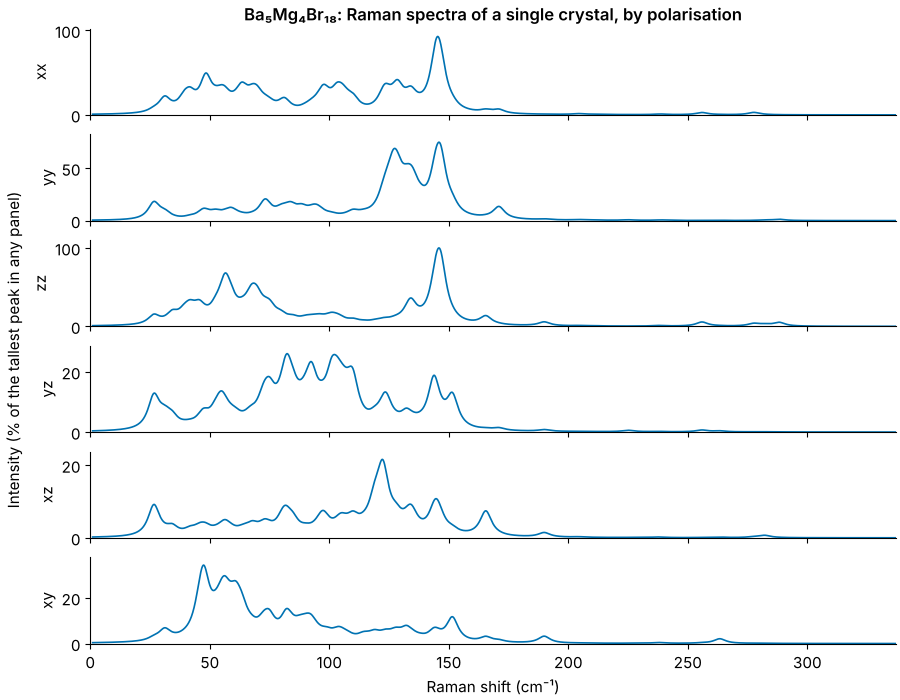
The Raman spectra of a single crystal of polymorph S1 of Ba5Mg4Br18 at 532 nm and 300 K, with resonance left out. Each panel's two letters are the Cartesian axes along which the incoming and the scattered light are polarised, and each has its own scale. Lines are drawn 6 cm⁻¹ wide.
